# The orderings of Na2Li3In2Cu3Ag2Sn4S2O12 on framework F1

The nominal charges in Na2Li3In2Cu3Ag2Sn4S2O12 are Na +1, Li +1, In +1, Cu +1, Ag +1, Sn +4, S -2 and O -2. This lists ways in which its elements can be arranged on one framework, each relaxed, atoms and cell together. These energies come from a learned interatomic potential, not from DFT, and are for static structures at zero pressure.

Framework F1 was taken from state S2. In its cell of 60 atoms, Li, Na, Cu and In share sites, which gives 8147739600 arrangements. With the shared sites taken as alike it has space group P1, and 2 symmetry operations map the cell on itself. 2247 distinct ones were relaxed. A lattice cluster expansion proposed most of them, by importance sampling, but every energy is the potential's own. In 1895 the atoms left the framework as they relaxed. Most random orderings don't keep this framework.

The mean cell, in Å and degrees: a 10.339, b 10.452, c 10.590, α 118.6, β 118.5, γ 62.5
Its other atoms, in fractional coordinates:
Ag 0.117 0.562 0.090
Ag 0.645 0.369 0.288
Ag 0.617 0.562 0.590
Ag 0.145 0.369 0.788
Sn 0.894 0.751 0.443
Sn 0.061 0.925 0.771
Sn 0.405 0.267 0.432
Sn 0.067 0.422 0.274
Sn 0.394 0.751 0.943
Sn 0.561 0.925 0.271
Sn 0.905 0.267 0.932
Sn 0.567 0.422 0.774
S 0.414 0.189 0.876
S 0.362 0.810 0.473
S 0.914 0.189 0.376
S 0.862 0.810 0.973
O 0.681 0.724 0.323
O 0.006 0.537 0.472
O 0.854 0.869 0.649
O 0.783 0.948 0.382
O 0.958 0.634 0.248
O 0.088 0.814 0.564
O 0.197 0.226 0.321
O 0.513 0.060 0.465
O 0.872 0.363 0.137
O 0.112 0.323 0.062
O 0.466 0.138 0.236
O 0.281 0.468 0.384
O 0.181 0.724 0.823
O 0.506 0.537 0.972
O 0.354 0.869 0.149
O 0.283 0.948 0.882
O 0.458 0.634 0.748
O 0.588 0.814 0.064
O 0.697 0.226 0.821
O 0.013 0.060 0.965
O 0.372 0.363 0.637
O 0.612 0.323 0.562
O 0.966 0.138 0.736
O 0.781 0.468 0.884
The shared sites:
1 0.374 0.552 0.321
2 0.196 0.535 0.654
3 0.303 0.757 0.219
4 0.096 0.683 0.927
5 0.028 0.861 0.328
6 0.405 0.468 0.058
7 0.287 0.673 0.560
8 0.791 0.125 0.028
9 0.168 0.045 0.153
10 0.316 0.159 0.027
11 0.874 0.552 0.821
12 0.696 0.535 0.154
13 0.803 0.757 0.719
14 0.596 0.683 0.427
15 0.528 0.861 0.828
16 0.905 0.468 0.558
17 0.787 0.673 0.060
18 0.291 0.125 0.528
19 0.668 0.045 0.653
20 0.816 0.159 0.527

Each line gives the elements on the shared sites in that order, the space group before relaxing if it isn't P1, the number of arrangements that symmetry makes the same as this one, the relaxed volume in Å³/atom, and the energy in meV per atom above the lowest state of Na2Li3In2Cu3Ag2Sn4S2O12 that the search found. These are the 100 lowest of the 2247, in no order.

Cu Li Cu Cu Na In Cu Na Li In Li Li Cu Cu Na In Li Na Li In, ×2, 14.11, +19.2
Cu Li Cu Cu Li In Li Na Na In Cu Li Cu Cu Li In Li Na Na In, ×1, 14.12, +19.1
Cu Li Cu Cu Li In Li Na Na In In Li Cu Cu Na Cu Li Na Li In, ×2, 14.10, +15.8
Cu Li Cu Cu Na In Li Na Li In Cu Li In Cu Na Cu Li Li Na In, ×2, 14.05, +15.5
Cu Li Cu Cu Na In Li Na Li In Cu Li Li Cu Na In Cu Na Li In, ×2, 14.11, +17.9
Cu In Cu Cu Na In Li Na Li Li In Li Cu Cu Na Cu Li Na Li In, ×2, 14.03, +20.6
Cu Na Cu Cu Na In Li Na Li In Cu Li In Cu Li Cu Li Na Li In, ×2, 14.14, +20.7
Cu Li Cu In Na Cu Li Na Li In In Li Cu Cu Na Cu Li Na Li In, ×2, 13.99, +16.0
Cu Li In In Na Cu Li Na Li In Cu Li Cu Cu Na Cu Li Na Li In, ×2, 14.05, +18.2
Cu Li Cu Cu Na In Li Na In In Cu Li Cu Cu Na In Li Na Li Li, ×2, 14.01, +12.4
Cu Li Cu Cu Na In Li Na In Li Cu Li Cu Cu Na In Li Na Li In, ×2, 13.93, +19.2
Cu Li Cu Li Na In Li Na Li In Cu Cu Cu Cu Na In Li Na Li In, ×2, 14.11, +13.7, left the framework
Cu Li Cu In Na In Li Li Na In Cu Li Cu Cu Na Cu Li Na Li In, ×2, 14.09, +18.7
Cu Li Na Cu Cu In Li Na Li In Cu Li Cu Cu Na In Li Na Li In, ×2, 14.13, +18.1, left the framework
Cu Li Cu Cu Na Cu Li Na Li In In In Cu Li Na Cu Li Na Li In, ×2, 14.02, +9.9, left the framework
In Li Cu Cu Na Cu Li Na Li In Cu Li Cu Cu Na In Li Li Na In, ×2, 14.08, +15.9
Cu In Cu Cu Na In Li Na Li In Cu Li In Cu Na Cu Li Na Li Li, ×2, 14.03, +16.7
Cu In Cu Cu Na In Li Na Li Li Cu Li In Cu Na Cu Li Na Li In, ×2, 14.06, +16.6
Cu Li In Cu Na Cu Li Na Li In Cu Li Cu In Na Cu Li Na Li In, ×2, 14.06, +15.9
Cu Li Cu Cu Na In Li Na Li Li Cu Li Cu Cu In In Li Na Na In, ×2, 14.03, +20.6
Cu Li Cu Cu Na In Li Na Li In In Li Cu Cu Na Cu Li Na Li In, ×2, 14.03, +6.1
Cu Na Cu Cu Na In Li Na Li In Cu Li Cu Cu Na In Li Li Li In, ×2, 14.11, +15.5
Cu Li Cu Cu Na In Li Li Na In Cu Li Cu In Na Cu Li Na Li In, ×2, 14.07, +18.7
Cu Li Cu Cu Na Cu Li Na Li Li In Li Cu Cu Na In In Na Li In, ×2, 14.26, +20.4, left the framework
Cu Li Cu Cu Na In Li Na Li In Cu Na Cu Cu Li In Li Na Li In, ×2, 14.14, +15.0
Cu Li Cu Cu Na In Li Na Na In Cu Li In Cu Li Cu Li Na Li In, ×2, 14.07, +15.8
Cu In Cu Cu Na In Li Na Li In Cu Li Cu In Na Cu Li Na Li Li, ×2, 14.06, +14.2
Cu Li Cu Cu Na In Li Na Li Li Cu In Cu Cu Na In Li Na Li In, ×2, 13.98, +13.4
Cu Li Cu In Na Cu Li Na Li In Cu Li Cu In Na Cu Li Na Li In, ×1, 14.02, +13.2
Cu Li In Cu Na Cu Li Na Li In Cu Li In Cu Na Cu Li Na Li In, ×1, 14.02, +9.9
Cu Li Cu In Na Cu Li Na Li In Cu In Cu Li Na Cu Li Na Li In, ×2, 14.05, +18.6, left the framework
Cu Li Li Cu Na In Li Na Li In Cu Li Cu Cu Na In Cu Na Li In, ×2, 14.11, +17.3
Cu Li Cu Cu Na In Li Na Li In Li Li Cu Cu Na In Cu Na Li In, ×2, 14.11, +19.1
Cu Li Cu Cu Na In Li Na Li In Cu Cu Cu Li Na In Li Na Li In, ×2, 14.09, +16.9
Cu Na Cu Cu Na Cu Li Na Li In In Li Cu Cu Na In Li Li Li In, ×2, 14.25, +18.0, left the framework
Cu Li Cu Cu Na Cu Li Na Li In Li In Cu Cu Na In Li Na Li In, ×2, 14.12, +17.0
Cu Li In Cu Na Cu Li Na Li In In Li Cu Cu Na Cu Li Na Li In, ×2, 14.03, +10.4
Cu Li Cu Li Na Cu Li Na Li In In In Cu Cu Na Cu Li Na Li In, ×2, 14.08, +13.8, left the framework
Cu Li Cu Cu Na In Li Na Li In Cu Li Cu Cu Na In In Na Li Li, ×2, 14.13, +13.3
Cu Li Cu Cu Na In Li Na Li Li Cu Li Cu Cu Na In In Na Li In, ×2, 14.15, +14.0
In Li Cu Cu Na In Li Na Li In Cu Li Cu Cu Li Cu Li Na Na In, ×2, 14.31, +18.9, left the framework
In Li Cu Cu Na Cu Li Na Na In Cu Li Cu Cu Li In Li Na Li In, ×2, 14.10, +15.4
Cu Li Cu In Li In Li Na Na In Cu Li Cu Cu Na Cu Li Na Li In, ×2, 14.10, +20.6
Cu Li Cu Cu Na In Li In Li In Cu Li Cu Cu Na In Li Na Li Na, ×2, 13.97, +17.8
Cu Li In Cu Li Cu Li Na Na In Cu Li In Cu Na Cu Li Na Li In, ×2, 14.07, +19.0
Cu In Li Cu Na In Li Na Li In Cu Li Cu Cu Na Cu Li Na Li In, ×2, 14.15, +17.5
Cu Li Cu Cu Na In Li Na Li In Cu Li Cu In Na Cu Li Na Li In, ×2, 14.02, +9.2
In Li Cu Cu Na Cu Li Li Na In Cu Li Cu Cu Na In Li Na Li In, ×2, 14.04, +15.0
Cu Li Cu Cu Na In Li Na Na In Cu Li Cu Cu Na In Li Li Li In, ×2, 14.05, +12.0
Cu Li Cu Cu Na In Na Na Li In Cu Li Cu Cu Na In Li Li Li In, ×2, 14.14, +14.6
Cu Li Cu In Na Cu Li Na Li In Cu In Cu Cu Na In Li Na Li Li, ×2, 14.05, +13.8
Cu Li Cu Cu Na In Li Na Li Li In Li Cu Cu Na Cu Li Na In In, ×2, 14.07, +16.1
In Li Cu In Na Cu Li Na Li In Cu Li Cu Cu Na Cu Li Na Li In, ×2, 14.02, +14.3
Cu Li Cu Cu In In Li Na Li In Cu Li Cu Cu Na In Li Na Li Na, ×2, 14.07, +20.4
In Li Cu Cu Li Cu Li Na Li In Cu Li Cu Cu Na In Li Na Na In, ×2, 14.09, +16.7
Cu Cu Li Cu Na In Li Na Li In Cu Li Cu Cu Na In Li Na Li In, ×2, 14.10, +18.2
Cu Cu Cu Cu Na In Li Na Li In Li Li Cu Cu Na In Li Na Li In, ×2, 14.10, +20.5
Cu Li Cu Cu Na Cu Li Na Li In Cu Li In Cu Na In Li Na Li In, ×2, 14.05, +20.5
Cu Li Cu Cu Na In Cu Na Li In Cu Li Cu Li Na In Li Na Li In, ×2, 14.09, +14.7
Cu Li Cu Cu Na In Li Na Cu In Cu Li Cu Li Na In Li Na Li In, ×2, 14.12, +17.4, left the framework
Cu Li Cu In Na In Li Li Li In Cu Li Cu Cu Na Cu Li Na Na In, ×2, 14.06, +20.2
Cu Li Cu Cu Na In Na Li Li In Cu Li Cu Cu Na In Li Na Li In, ×2, 14.14, +15.3
Cu Li In Cu Na Cu Li Li Li In In Li Cu Cu Na Cu Li Na Na In, ×2, 14.04, +20.3
Cu Li Cu Cu Li Cu Li Na Li In In Li Cu Cu Na In Na Na Li In, ×2, 14.44, +19.1, left the framework
In Li Cu Cu Na Cu Na Na Li In Cu Li Cu Cu Na In Li Li Li In, ×2, 14.15, +19.5
Cu Li Cu Cu Li In Li Na Li In Cu Li In Cu Na Cu Li Na Na In, ×2, 14.10, +16.0
Cu Li Cu Cu Li In Li Na Na In Cu Li Cu Cu Li In Na Na Li In, ×2, 14.20, +20.7
Cu Li Cu Cu Na In Li Na Na In In Li Cu Cu Na Cu Li Li Li In, ×2, 14.04, +17.5
Li Li Cu Cu Na Cu Li Na Li In Cu In Cu Cu Na In Li Na Li In, ×2, 14.07, +18.9
Cu Li Cu Cu Na In Li Na Na In Cu Li Cu Cu Li In Li Na Li In, ×2, 14.08, +10.3
In Li Cu Cu Na Cu Li Na Li In Cu Li Cu Cu Na In In Na Li Li, ×2, 14.16, +16.4
Cu Li In Cu Na Cu Li Na Li In Cu Li Cu Cu Na In Li Na Li In, ×2, 14.02, +5.8
Cu Li Cu Cu Na In Na Na Li In Cu Li Cu Cu Li In Li Na Li In, ×2, 14.16, +12.5
In Li Cu Cu Na In Li Na Li In Cu Li Cu Cu Na Cu Li Na Li In, ×2, 14.26, +10.0, left the framework
In Li Cu Cu Na Cu Li Na Na In In Li Cu Cu Li Cu Li Na Li In, ×2, 14.14, +20.5
Cu Li Cu Cu Cu In Li Na Na In Cu Li Cu Li Na In Li Na Li In, ×2, 14.14, +20.4
Cu Li Li Cu Na In Li Na Li In Cu Cu Cu Cu Na In Li Na Li In, ×2, 14.09, +18.4
Cu Li Cu Cu Na In Li Na Li In Li Cu Cu Cu Na In Li Na Li In, ×2, 14.10, +20.3
In Li Cu Cu Na Cu Li Na Li In In Li Cu Li Na Cu Cu Na Li In, ×2, 14.12, +19.3, left the framework
Cu Li Cu Cu Li In Na Na Li In Cu Li Cu Cu Na In Li Na Li In, ×2, 14.14, +14.7
Cu Li Cu Cu Li In Li Na Na In Cu Li Cu Cu Na In Li Na Li In, ×2, 14.07, +10.0
Cu Li Cu Li Na In Li Na Cu In Cu Li Cu Cu Na In Li Na Li In, ×2, 14.12, +17.2, left the framework
In Li Cu Cu Li Cu Li Na Na In In Li Cu Cu Na Cu Li Na Li In, ×2, 14.12, +20.5
Cu In Cu Cu Na In Li Na Li Li Cu Li Cu Cu Na In Li Na Li In, ×2, 13.98, +15.7
Cu Li Cu Cu Na In Li Na Li In Cu Li Cu Li Na In Cu Na Li In, ×2, 14.09, +16.1
Cu Li Cu Cu Na In Li Na Li In In Li Cu Cu Li Cu Li Na Na In, ×2, 14.09, +15.5
Cu Li Cu Cu Na In Li Na Li In Cu Li Cu Cu Na In Li Na Li In, ×1, 14.03, +0.5
Cu Na Cu Cu Na In Li Na Li In In Li Cu Cu Na Cu Li Li Li In, ×2, 14.13, +18.2
Cu Li In Cu Na Cu Li Na Li Li Cu In In Cu Na Cu Li Na Li In, ×2, 14.02, +20.2
Cu Li Cu Cu Na Cu Li Na Na In In Li Cu Cu Li In Li Na Li In, ×2, 14.27, +19.0, left the framework
Cu In Cu Cu Na In Li Na Li In Cu Li Cu Li Na Cu Li Na Li In, ×2, 14.12, +13.4
Cu Li Cu In Li Cu Li Na Na In Cu Li Cu Cu Na In Li Na Li In, ×2, 14.09, +19.4
Cu Na Cu Cu Na In Li Li Li In Cu Li Cu Cu Na In Li Na Li In, ×2, 14.12, +15.6
In Li Cu Cu Na Cu Li Na Li In In Li Cu Cu Na Cu Li Na Li In, ×1, 14.12, +9.2
Cu Li Cu Cu Na Cu Li Li Na In In Li Cu Cu Na In Li Na Li In, ×2, 14.27, +17.9, left the framework
Cu Li Cu Cu Na Cu Li Na Li In Cu In Cu Li Na In Li Na Li In, ×2, 14.09, +7.0, left the framework
Cu Li Cu Cu Na In Li Li Li In In Li Cu Cu Na Cu Li Na Na In, ×2, 14.07, +16.9
Cu Li Cu Cu Na In Li Na Li In Cu Li Cu Cu Na In Li Li Na In, ×2, 14.07, +10.8
Cu Na Cu Cu Na In Li Na Li In Cu Li Cu Cu Li In Li Na Li In, ×2, 14.11, +12.8, left the framework
Cu Li Cu Cu Na Cu Li Na Li In Cu Li Cu In Na In Li Na Li In, ×2, 14.05, +11.2

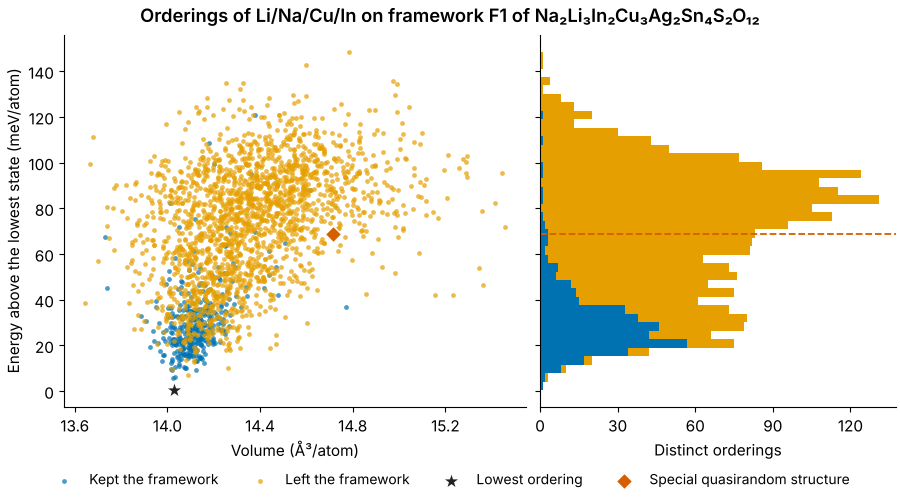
A sample of 2,247 orderings of Li/Na/Cu/In in the 60-atom cell of framework F1, weighted towards low energies, lies from +0.5 to +148.6 meV/atom once relaxed. The special quasirandom structure lies at +68.8. In 1,895 the atoms left the framework.
